# Raman spectra of a single crystal: K3Na7Li8Si6O3F36, polymorph F1

The nominal charges in K3Na7Li8Si6O3F36 are K +1, Na +1, Li +1, Si +4, O -2 and F -1.

## Ordering F1-1 (P1)

It stands for 87% of the polymorph at 300 K. Its modes are its own, so what follows isn't averaged with other orderings.

The modes are from r²SCAN+rVV10, and the response to a field from r²SCAN, in our DFT code.

A single crystal shows a mode's Raman tensor entry by entry. With the laser polarised along i and the analyser along j, a line's area goes as the square of the entry ij, summed over a degenerate mode's partners, times (ν₀ − ν)⁴ (n + 1)/ν, as in a powder. The tensors are those calculated for the Raman spectrum, in the Cartesian axes of the relaxed cell, and are printed in its log.

The largest area is that of the mode at 613 cm⁻¹ (A) in the geometry yy, where the squared entry is 0.7833 Å⁴/amu. With that as 100, at 532 nm and 300 K, the areas are:

| cm⁻¹ | Symmetry | xx | yy | zz | yz | xz | xy |
| --- | --- | --- | --- | --- | --- | --- | --- |
| 48.6 | A | 0.0 | 0.0 | 0.1 | 0.0 | 2.4 | 0.1 |
| 51.2 | A | 2.5 | 0.2 | 0.3 | 2.2 | 0.5 | 1.9 |
| 54.5 | A | 0.6 | 0.1 | 0.6 | 0.0 | 0.2 | 0.1 |
| 57.4 | A | 0.5 | 0.5 | 0.1 | 0.0 | 2.2 | 0.9 |
| 60.9 | A | 1.1 | 0.5 | 0.3 | 0.0 | 0.5 | 0.2 |
| 65.1 | A | 0.3 | 1.5 | 0.9 | 0.3 | 0.2 | 0.1 |
| 72.6 | A | 2.0 | 3.6 | 2.3 | 0.0 | 0.7 | 1.0 |
| 74.3 | A | 0.2 | 3.7 | 0.9 | 0.2 | 0.7 | 0.2 |
| 76.5 | A | 0.5 | 0.9 | 0.0 | 1.0 | 0.4 | 0.8 |
| 78.5 | A | 0.2 | 0.1 | 1.1 | 0.7 | 0.2 | 0.2 |
| 82.3 | A | 0.0 | 0.3 | 0.3 | 0.2 | 0.0 | 0.0 |
| 83.8 | A | 2.2 | 2.4 | 2.0 | 0.1 | 0.0 | 0.1 |
| 86.7 | A | 1.2 | 0.0 | 1.8 | 0.0 | 0.7 | 0.5 |
| 92.3 | A | 0.3 | 0.1 | 0.4 | 0.0 | 0.7 | 1.2 |
| 93.6 | A | 2.9 | 1.3 | 1.0 | 1.2 | 0.3 | 1.6 |
| 97.9 | A | 0.0 | 0.4 | 0.1 | 0.0 | 1.0 | 0.0 |
| 100.8 | A | 2.9 | 0.1 | 2.2 | 0.3 | 0.0 | 0.1 |
| 102.1 | A | 3.1 | 0.3 | 0.2 | 0.0 | 1.0 | 0.0 |
| 103.4 | A | 0.5 | 1.6 | 3.0 | 0.2 | 0.2 | 1.1 |
| 105.1 | A | 2.8 | 1.1 | 0.9 | 1.0 | 0.4 | 0.7 |
| 106.9 | A | 0.9 | 0.1 | 11.4 | 0.2 | 0.0 | 0.1 |
| 111.8 | A | 0.7 | 0.1 | 0.4 | 0.1 | 0.4 | 0.4 |
| 112.8 | A | 0.2 | 1.6 | 0.9 | 0.2 | 0.1 | 0.0 |
| 116.3 | A | 0.0 | 2.6 | 0.1 | 0.2 | 0.0 | 0.3 |
| 120.5 | A | 2.3 | 0.2 | 0.0 | 0.1 | 0.0 | 0.0 |
| 121.1 | A | 0.6 | 0.0 | 0.5 | 0.6 | 0.0 | 0.2 |
| 125.1 | A | 1.9 | 0.0 | 0.0 | 0.0 | 0.1 | 0.0 |
| 127.1 | A | 0.4 | 0.0 | 0.0 | 0.0 | 0.2 | 0.1 |
| 127.8 | A | 0.4 | 0.0 | 0.5 | 0.2 | 0.2 | 0.0 |
| 131.5 | A | 0.6 | 0.3 | 1.8 | 0.1 | 0.0 | 0.2 |
| 133.0 | A | 0.1 | 1.8 | 0.3 | 0.1 | 0.5 | 0.0 |
| 135.0 | A | 0.0 | 0.6 | 0.7 | 0.0 | 0.0 | 0.1 |
| 140.1 | A | 0.4 | 0.4 | 0.0 | 0.2 | 0.4 | 0.4 |
| 143.8 | A | 0.5 | 4.6 | 0.2 | 0.0 | 0.0 | 0.0 |
| 145.1 | A | 2.4 | 0.8 | 1.4 | 0.5 | 0.2 | 0.3 |
| 147.8 | A | 5.7 | 3.3 | 2.3 | 0.0 | 0.3 | 0.4 |
| 149.4 | A | 4.0 | 0.6 | 0.4 | 1.1 | 0.0 | 0.0 |
| 152.6 | A | 0.5 | 0.2 | 0.3 | 0.2 | 0.1 | 0.0 |
| 154.3 | A | 0.2 | 1.0 | 0.0 | 0.0 | 0.0 | 0.5 |
| 158.9 | A | 1.1 | 1.4 | 3.0 | 0.5 | 0.0 | 0.0 |
| 160.3 | A | 3.3 | 0.3 | 0.9 | 0.0 | 0.0 | 0.0 |
| 163.0 | A | 0.2 | 1.4 | 1.0 | 0.2 | 0.0 | 0.0 |
| 166.0 | A | 0.1 | 0.0 | 0.6 | 0.2 | 0.0 | 0.6 |
| 167.3 | A | 0.0 | 0.2 | 0.0 | 0.0 | 0.0 | 0.3 |
| 171.4 | A | 0.0 | 0.0 | 0.5 | 0.1 | 0.3 | 0.1 |
| 174.8 | A | 0.2 | 0.0 | 0.6 | 0.3 | 0.0 | 0.1 |
| 177.5 | A | 0.2 | 0.4 | 0.1 | 0.1 | 0.3 | 0.0 |
| 181.9 | A | 0.0 | 1.1 | 5.8 | 0.0 | 0.3 | 0.1 |
| 183.4 | A | 0.0 | 0.4 | 0.8 | 0.1 | 0.2 | 0.1 |
| 187.6 | A | 1.6 | 0.0 | 0.8 | 0.3 | 0.8 | 0.1 |
| 190.5 | A | 0.3 | 0.3 | 0.4 | 0.4 | 0.0 | 0.5 |
| 194.2 | A | 0.0 | 0.0 | 0.2 | 0.0 | 0.8 | 0.8 |
| 197.9 | A | 0.0 | 0.0 | 0.0 | 0.1 | 1.5 | 0.1 |
| 201.0 | A | 0.0 | 0.9 | 0.5 | 0.0 | 0.6 | 0.2 |
| 202.0 | A | 0.1 | 0.3 | 0.2 | 0.0 | 0.0 | 0.3 |
| 203.3 | A | 0.9 | 0.6 | 0.7 | 0.2 | 0.8 | 0.3 |
| 207.5 | A | 4.4 | 2.1 | 0.5 | 0.1 | 0.0 | 1.0 |
| 211.1 | A | 0.0 | 0.9 | 0.2 | 0.2 | 0.2 | 0.8 |
| 213.0 | A | 1.6 | 0.0 | 0.0 | 0.3 | 0.2 | 0.5 |
| 214.0 | A | 3.9 | 0.4 | 0.1 | 0.0 | 0.6 | 0.3 |
| 217.4 | A | 5.5 | 0.0 | 0.1 | 0.1 | 0.0 | 0.3 |
| 218.7 | A | 0.1 | 0.0 | 1.4 | 0.5 | 0.9 | 0.3 |
| 223.7 | A | 0.0 | 0.2 | 0.0 | 0.1 | 0.0 | 0.3 |
| 224.3 | A | 0.0 | 0.7 | 0.2 | 0.2 | 0.2 | 1.0 |
| 228.1 | A | 7.2 | 1.2 | 0.6 | 0.9 | 0.0 | 0.1 |
| 233.4 | A | 5.2 | 1.0 | 2.1 | 0.0 | 0.1 | 0.0 |
| 235.1 | A | 2.0 | 0.0 | 0.8 | 0.1 | 0.0 | 1.1 |
| 237.5 | A | 1.7 | 0.0 | 0.1 | 0.1 | 0.0 | 1.6 |
| 238.8 | A | 8.5 | 6.4 | 3.6 | 0.1 | 0.3 | 0.0 |
| 245.3 | A | 4.1 | 1.4 | 1.3 | 0.6 | 0.7 | 0.4 |
| 249.0 | A | 9.4 | 8.3 | 5.0 | 0.3 | 0.2 | 0.1 |
| 251.1 | A | 0.7 | 0.0 | 1.2 | 0.1 | 0.1 | 0.1 |
| 255.5 | A | 0.1 | 0.1 | 0.3 | 0.1 | 0.0 | 0.0 |
| 261.6 | A | 18.1 | 4.1 | 4.8 | 0.0 | 0.0 | 0.7 |
| 263.1 | A | 1.9 | 0.2 | 0.2 | 0.3 | 0.0 | 0.3 |
| 270.5 | A | 4.0 | 0.2 | 0.8 | 0.2 | 0.1 | 0.0 |
| 272.7 | A | 0.5 | 0.0 | 0.0 | 0.0 | 0.5 | 0.2 |
| 276.0 | A | 0.0 | 0.4 | 0.0 | 0.5 | 0.0 | 0.0 |
| 279.2 | A | 0.0 | 0.0 | 0.1 | 0.0 | 0.1 | 0.0 |
| 285.4 | A | 4.4 | 0.6 | 1.0 | 0.0 | 0.1 | 0.0 |
| 287.2 | A | 2.5 | 1.4 | 0.3 | 0.2 | 0.1 | 0.4 |
| 291.3 | A | 5.0 | 0.2 | 0.3 | 0.1 | 0.4 | 0.3 |
| 295.7 | A | 3.6 | 1.2 | 0.9 | 0.1 | 0.0 | 0.0 |
| 297.6 | A | 4.3 | 0.1 | 0.3 | 0.0 | 0.0 | 0.2 |
| 299.1 | A | 1.4 | 0.1 | 0.0 | 0.1 | 0.0 | 0.0 |
| 301.8 | A | 0.1 | 0.0 | 0.4 | 0.0 | 0.0 | 0.4 |
| 303.7 | A | 0.3 | 0.0 | 0.1 | 0.1 | 0.4 | 0.1 |
| 308.0 | A | 0.5 | 0.7 | 0.1 | 0.2 | 0.7 | 0.1 |
| 313.1 | A | 0.0 | 0.0 | 0.9 | 0.8 | 0.8 | 0.3 |
| 317.8 | A | 0.3 | 0.7 | 0.1 | 0.0 | 0.0 | 0.5 |
| 320.4 | A | 2.1 | 1.2 | 1.4 | 0.3 | 0.0 | 0.3 |
| 328.2 | A | 0.0 | 0.0 | 0.1 | 0.7 | 0.5 | 0.1 |
| 332.6 | A | 1.4 | 0.7 | 0.1 | 0.2 | 0.0 | 0.0 |
| 337.0 | A | 0.9 | 3.0 | 0.3 | 0.0 | 0.3 | 0.8 |
| 344.4 | A | 0.1 | 2.0 | 0.1 | 0.8 | 1.1 | 0.7 |
| 347.6 | A | 3.5 | 4.1 | 0.1 | 0.3 | 1.6 | 0.2 |
| 351.4 | A | 3.7 | 0.1 | 0.7 | 0.5 | 0.3 | 2.8 |
| 353.9 | A | 7.2 | 0.6 | 0.0 | 1.1 | 2.7 | 0.0 |
| 357.9 | A | 0.2 | 0.1 | 1.2 | 0.3 | 0.6 | 0.4 |
| 361.3 | A | 1.3 | 1.0 | 0.1 | 0.3 | 0.0 | 0.2 |
| 362.6 | A | 1.8 | 1.9 | 0.1 | 0.1 | 0.9 | 2.2 |
| 366.9 | A | 8.3 | 0.2 | 2.0 | 0.0 | 2.3 | 0.1 |
| 369.5 | A | 1.1 | 0.4 | 0.3 | 0.2 | 0.6 | 0.6 |
| 372.0 | A | 1.3 | 1.2 | 4.7 | 0.3 | 0.3 | 0.1 |
| 374.5 | A | 0.7 | 0.3 | 2.7 | 0.1 | 0.4 | 0.2 |
| 377.5 | A | 0.3 | 0.0 | 2.1 | 0.1 | 0.1 | 0.1 |
| 383.4 | A | 0.0 | 0.6 | 0.0 | 1.2 | 0.6 | 0.1 |
| 387.1 | A | 2.0 | 0.5 | 0.9 | 0.0 | 0.9 | 5.0 |
| 388.4 | A | 1.7 | 0.5 | 0.1 | 1.1 | 0.4 | 0.2 |
| 395.6 | A | 0.0 | 3.1 | 1.3 | 0.8 | 0.2 | 0.0 |
| 396.9 | A | 0.5 | 0.9 | 1.0 | 0.3 | 0.1 | 0.6 |
| 404.5 | A | 0.2 | 1.6 | 1.5 | 0.2 | 0.5 | 1.8 |
| 409.0 | A | 1.9 | 0.1 | 0.8 | 3.3 | 0.1 | 0.6 |
| 416.0 | A | 0.4 | 0.0 | 0.6 | 0.3 | 0.0 | 0.0 |
| 422.5 | A | 0.2 | 0.4 | 0.1 | 0.3 | 0.2 | 0.0 |
| 428.4 | A | 0.0 | 0.1 | 0.8 | 0.3 | 0.0 | 0.0 |
| 435.3 | A | 0.0 | 1.2 | 7.3 | 0.2 | 0.1 | 0.0 |
| 438.9 | A | 0.4 | 0.8 | 2.8 | 0.8 | 1.0 | 0.0 |
| 440.4 | A | 0.0 | 0.0 | 0.2 | 0.4 | 0.2 | 0.0 |
| 443.6 | A | 0.0 | 1.1 | 0.1 | 0.0 | 0.4 | 0.0 |
| 448.4 | A | 0.7 | 0.0 | 0.6 | 0.4 | 0.2 | 0.4 |
| 449.1 | A | 0.1 | 0.0 | 0.0 | 0.0 | 0.1 | 0.0 |
| 450.4 | A | 0.8 | 0.1 | 1.0 | 0.6 | 2.3 | 1.1 |
| 451.9 | A | 2.2 | 0.3 | 0.8 | 2.1 | 0.1 | 0.5 |
| 454.9 | A | 0.8 | 1.1 | 1.9 | 3.6 | 0.3 | 0.0 |
| 456.6 | A | 1.0 | 0.0 | 0.6 | 0.9 | 0.1 | 0.4 |
| 458.1 | A | 0.1 | 0.1 | 0.7 | 0.0 | 3.1 | 0.2 |
| 461.3 | A | 0.0 | 0.3 | 1.0 | 0.1 | 0.5 | 0.0 |
| 462.3 | A | 0.1 | 0.5 | 0.3 | 1.5 | 0.1 | 0.2 |
| 465.8 | A | 1.0 | 0.7 | 3.5 | 3.3 | 0.0 | 0.9 |
| 468.5 | A | 0.1 | 1.1 | 0.6 | 0.2 | 0.1 | 0.0 |
| 472.1 | A | 0.0 | 0.1 | 0.2 | 0.3 | 0.0 | 0.0 |
| 474.4 | A | 2.5 | 0.1 | 3.2 | 0.5 | 2.0 | 0.9 |
| 479.1 | A | 0.4 | 0.0 | 1.4 | 0.5 | 1.0 | 0.7 |
| 482.5 | A | 0.3 | 0.1 | 0.1 | 0.1 | 0.1 | 0.3 |
| 483.2 | A | 0.1 | 0.6 | 0.0 | 0.3 | 0.3 | 0.1 |
| 484.5 | A | 2.0 | 0.9 | 0.0 | 0.4 | 0.6 | 0.0 |
| 487.2 | A | 0.8 | 0.5 | 0.0 | 0.3 | 2.2 | 0.0 |
| 489.2 | A | 0.0 | 0.8 | 1.8 | 0.3 | 0.5 | 0.3 |
| 493.0 | A | 0.2 | 0.2 | 0.3 | 0.0 | 0.1 | 0.2 |
| 493.5 | A | 1.0 | 0.1 | 0.0 | 0.1 | 0.0 | 0.0 |
| 498.0 | A | 0.0 | 5.1 | 0.2 | 1.6 | 0.2 | 0.4 |
| 500.6 | A | 0.0 | 1.4 | 4.5 | 0.1 | 1.2 | 0.6 |
| 502.9 | A | 0.0 | 1.1 | 0.1 | 0.2 | 0.1 | 1.1 |
| 504.6 | A | 0.1 | 7.0 | 0.6 | 0.8 | 0.0 | 0.3 |
| 508.2 | A | 0.0 | 1.2 | 1.6 | 0.0 | 0.0 | 0.0 |
| 515.2 | A | 0.0 | 0.8 | 0.2 | 0.1 | 0.1 | 0.3 |
| 520.9 | A | 0.0 | 0.7 | 0.2 | 0.1 | 0.4 | 0.1 |
| 523.4 | A | 0.0 | 0.1 | 1.7 | 0.4 | 0.1 | 0.0 |
| 528.9 | A | 0.6 | 0.3 | 0.6 | 0.0 | 0.0 | 0.1 |
| 532.8 | A | 0.3 | 0.0 | 0.0 | 0.3 | 0.0 | 0.0 |
| 534.7 | A | 0.6 | 1.0 | 0.3 | 0.1 | 0.1 | 0.1 |
| 542.2 | A | 0.1 | 0.0 | 0.2 | 0.2 | 0.1 | 0.0 |
| 547.5 | A | 1.0 | 0.2 | 0.1 | 0.0 | 0.2 | 0.1 |
| 549.5 | A | 0.0 | 0.0 | 0.8 | 0.1 | 0.1 | 0.1 |
| 560.6 | A | 0.1 | 0.3 | 0.0 | 0.5 | 0.0 | 0.0 |
| 563.7 | A | 2.3 | 3.9 | 3.7 | 0.1 | 0.1 | 0.4 |
| 569.4 | A | 0.5 | 0.5 | 0.7 | 0.0 | 0.0 | 0.1 |
| 591.9 | A | 11.1 | 11.1 | 9.7 | 0.0 | 0.0 | 0.0 |
| 602.2 | A | 20.9 | 21.0 | 22.0 | 0.0 | 0.0 | 0.1 |
| 605.4 | A | 26.7 | 24.7 | 22.0 | 0.0 | 0.0 | 0.0 |
| 612.8 | A | 89.3 | 100.0 | 86.2 | 0.0 | 0.2 | 0.1 |
| 616.4 | A | 10.9 | 16.5 | 12.3 | 0.0 | 0.1 | 0.1 |
| 620.0 | A | 3.8 | 2.1 | 1.2 | 0.0 | 0.0 | 0.1 |
| 623.0 | A | 0.6 | 0.2 | 0.9 | 0.0 | 0.2 | 0.1 |
| 626.8 | A | 2.1 | 3.4 | 3.8 | 0.1 | 0.0 | 0.0 |
| 635.8 | A | 3.1 | 0.8 | 2.2 | 0.2 | 0.0 | 0.0 |
| 641.5 | A | 1.2 | 0.9 | 2.4 | 0.0 | 0.2 | 0.0 |
| 661.3 | A | 1.0 | 0.4 | 1.6 | 0.1 | 0.0 | 0.0 |
| 675.1 | A | 0.0 | 0.0 | 0.6 | 0.0 | 0.4 | 0.0 |
| 683.7 | A | 0.0 | 0.7 | 0.0 | 0.0 | 0.8 | 0.2 |
| 684.2 | A | 0.0 | 0.3 | 0.0 | 0.0 | 0.0 | 0.5 |
| 696.7 | A | 1.4 | 2.3 | 1.1 | 0.2 | 0.4 | 0.0 |
| 704.7 | A | 2.7 | 3.7 | 3.8 | 0.0 | 1.2 | 0.0 |
| 711.6 | A | 0.6 | 0.0 | 0.1 | 0.1 | 0.1 | 0.1 |
| 712.8 | A | 0.0 | 0.2 | 0.5 | 0.1 | 0.1 | 0.0 |
| 730.3 | A | 0.0 | 0.2 | 0.2 | 0.0 | 0.1 | 0.0 |
| 736.2 | A | 0.4 | 0.3 | 0.9 | 0.0 | 0.0 | 0.0 |
| 753.1 | A | 0.1 | 0.0 | 0.0 | 0.1 | 0.1 | 0.1 |
| 754.2 | A | 0.3 | 2.2 | 0.3 | 0.0 | 0.1 | 0.0 |
| 762.1 | A | 5.1 | 1.3 | 5.0 | 0.1 | 0.0 | 0.0 |
| 771.5 | A | 5.5 | 7.1 | 6.5 | 0.0 | 0.0 | 0.0 |
| 801.9 | A | 1.6 | 1.3 | 1.7 | 0.0 | 0.0 | 0.0 |
| 949.5 | A | 0.2 | 0.0 | 0.0 | 0.1 | 0.3 | 0.0 |
| 989.3 | A | 0.0 | 0.2 | 0.1 | 0.0 | 0.1 | 0.2 |
| 1008.1 | A | 0.4 | 0.1 | 0.0 | 0.1 | 0.1 | 0.1 |

The polar modes' values are for transverse waves, and a geometry that makes a longitudinal or an oblique wave would shift them.

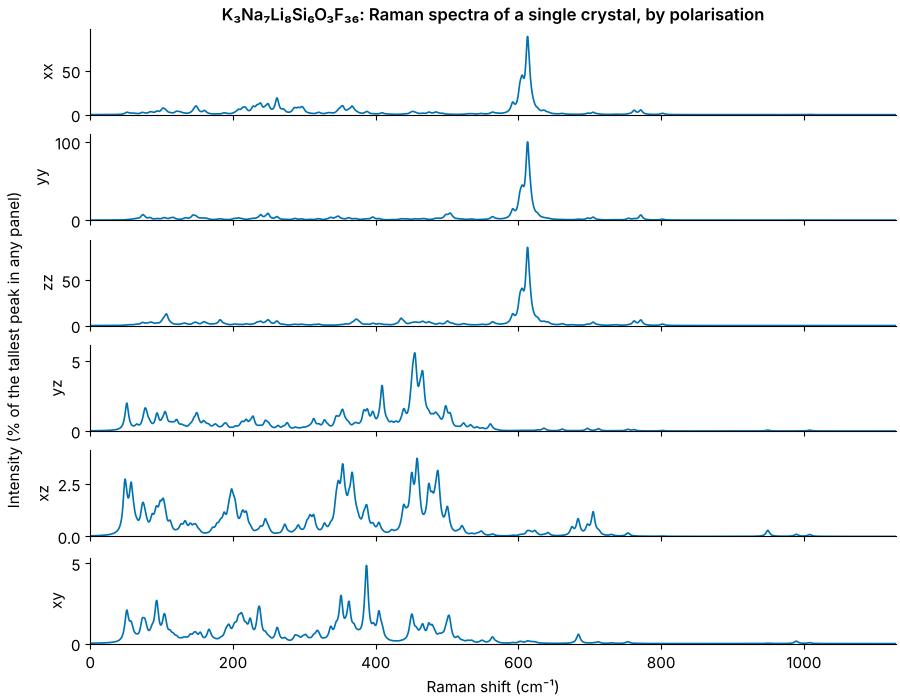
The Raman spectra of a single crystal of ordering F1-1 (P1) at 532 nm and 300 K, with resonance left out. Each panel's two letters are the Cartesian axes along which the incoming and the scattered light are polarised, and each has its own scale. Lines are drawn 6 cm⁻¹ wide.

## Ordering F1-6 (P1)

It stands for 13% of the polymorph at 300 K. Its modes are its own, so what follows isn't averaged with other orderings.

The modes are from r²SCAN+rVV10, and the response to a field from r²SCAN, in our DFT code.

A single crystal shows a mode's Raman tensor entry by entry. With the laser polarised along i and the analyser along j, a line's area goes as the square of the entry ij, summed over a degenerate mode's partners, times (ν₀ − ν)⁴ (n + 1)/ν, as in a powder. The tensors are those calculated for the Raman spectrum, in the Cartesian axes of the relaxed cell, and are printed in its log.

The largest area is that of the mode at 607 cm⁻¹ (A) in the geometry yy, where the squared entry is 0.9505 Å⁴/amu. With that as 100, at 532 nm and 300 K, the areas are:

| cm⁻¹ | Symmetry | xx | yy | zz | yz | xz | xy |
| --- | --- | --- | --- | --- | --- | --- | --- |
| 51.1 | A | 0.0 | 0.4 | 0.7 | 1.6 | 0.0 | 0.9 |
| 54.9 | A | 0.3 | 0.3 | 0.1 | 0.1 | 0.2 | 0.0 |
| 58.4 | A | 0.9 | 0.0 | 0.0 | 0.4 | 0.4 | 0.2 |
| 60.0 | A | 0.6 | 0.1 | 0.0 | 0.9 | 0.1 | 0.1 |
| 65.7 | A | 4.0 | 6.1 | 0.0 | 0.0 | 0.0 | 1.8 |
| 70.0 | A | 0.0 | 1.7 | 0.2 | 0.6 | 1.7 | 1.8 |
| 74.3 | A | 0.2 | 0.0 | 0.3 | 0.6 | 0.1 | 0.0 |
| 76.4 | A | 0.1 | 0.1 | 0.5 | 0.4 | 0.0 | 3.1 |
| 82.7 | A | 0.0 | 0.3 | 1.4 | 0.2 | 0.6 | 0.2 |
| 85.0 | A | 0.0 | 0.0 | 0.4 | 0.3 | 0.0 | 0.5 |
| 87.3 | A | 7.5 | 2.1 | 2.6 | 0.2 | 1.2 | 0.0 |
| 87.6 | A | 0.0 | 0.7 | 0.1 | 0.1 | 0.5 | 0.0 |
| 91.0 | A | 1.3 | 0.0 | 0.2 | 0.0 | 0.2 | 0.0 |
| 94.1 | A | 0.0 | 0.2 | 0.0 | 0.2 | 0.0 | 1.3 |
| 96.0 | A | 0.0 | 0.7 | 0.1 | 0.2 | 1.5 | 0.0 |
| 101.2 | A | 0.5 | 1.1 | 3.2 | 0.5 | 0.2 | 0.1 |
| 104.4 | A | 0.1 | 0.9 | 0.1 | 0.3 | 0.0 | 0.5 |
| 105.5 | A | 0.0 | 0.1 | 0.3 | 0.0 | 0.1 | 0.1 |
| 107.9 | A | 0.3 | 0.0 | 3.3 | 0.0 | 0.0 | 0.0 |
| 109.3 | A | 0.0 | 0.1 | 0.1 | 0.2 | 0.1 | 0.2 |
| 114.5 | A | 1.1 | 0.3 | 2.0 | 0.1 | 0.7 | 0.0 |
| 116.1 | A | 0.5 | 1.5 | 3.8 | 0.0 | 0.2 | 0.2 |
| 117.0 | A | 0.4 | 0.3 | 0.2 | 0.0 | 0.2 | 0.1 |
| 119.5 | A | 2.7 | 2.0 | 1.5 | 0.1 | 0.1 | 0.0 |
| 121.2 | A | 1.9 | 0.4 | 0.0 | 0.4 | 0.0 | 0.0 |
| 125.4 | A | 0.5 | 0.4 | 0.0 | 0.1 | 0.5 | 0.0 |
| 128.0 | A | 1.4 | 0.8 | 0.9 | 0.1 | 0.0 | 0.0 |
| 129.6 | A | 0.0 | 0.0 | 0.1 | 0.1 | 0.0 | 0.4 |
| 130.6 | A | 2.4 | 0.0 | 0.0 | 0.3 | 0.0 | 0.1 |
| 133.5 | A | 0.1 | 0.0 | 0.3 | 0.0 | 0.2 | 0.0 |
| 137.0 | A | 0.1 | 0.2 | 0.3 | 0.8 | 0.0 | 0.1 |
| 140.1 | A | 0.3 | 0.5 | 0.2 | 0.1 | 0.1 | 0.1 |
| 141.0 | A | 3.6 | 0.4 | 0.0 | 0.0 | 0.0 | 0.0 |
| 143.9 | A | 0.0 | 2.6 | 0.1 | 0.3 | 0.0 | 0.2 |
| 145.8 | A | 0.0 | 0.0 | 0.8 | 0.1 | 0.2 | 0.1 |
| 151.2 | A | 1.4 | 0.0 | 0.5 | 0.0 | 0.0 | 0.0 |
| 152.0 | A | 0.5 | 0.9 | 0.2 | 0.2 | 0.0 | 0.0 |
| 155.9 | A | 0.6 | 0.1 | 0.2 | 0.0 | 0.6 | 0.1 |
| 156.9 | A | 0.1 | 0.0 | 2.2 | 0.2 | 0.1 | 0.0 |
| 159.7 | A | 1.7 | 0.6 | 0.4 | 0.1 | 0.1 | 0.3 |
| 164.4 | A | 0.2 | 0.1 | 0.2 | 0.7 | 0.1 | 0.2 |
| 165.3 | A | 0.0 | 0.6 | 0.4 | 0.2 | 0.0 | 0.1 |
| 168.1 | A | 0.2 | 0.6 | 1.1 | 0.0 | 0.1 | 1.0 |
| 170.3 | A | 0.0 | 0.6 | 1.4 | 0.0 | 0.0 | 0.0 |
| 174.9 | A | 0.7 | 0.6 | 1.5 | 0.0 | 0.4 | 0.1 |
| 176.6 | A | 1.2 | 0.3 | 0.1 | 0.1 | 0.0 | 0.0 |
| 180.0 | A | 1.9 | 0.0 | 0.0 | 0.0 | 0.1 | 0.1 |
| 184.1 | A | 0.2 | 0.2 | 0.2 | 0.1 | 0.0 | 0.8 |
| 186.7 | A | 0.5 | 2.8 | 1.6 | 0.2 | 0.4 | 0.0 |
| 189.0 | A | 2.2 | 1.8 | 3.1 | 0.1 | 0.1 | 0.0 |
| 191.3 | A | 0.6 | 0.8 | 1.8 | 0.0 | 0.1 | 0.0 |
| 195.1 | A | 5.4 | 1.0 | 0.8 | 0.0 | 0.0 | 0.1 |
| 199.5 | A | 0.1 | 0.0 | 0.6 | 0.3 | 0.1 | 0.1 |
| 203.5 | A | 0.1 | 0.6 | 1.2 | 0.3 | 0.2 | 0.8 |
| 205.3 | A | 1.3 | 0.0 | 0.2 | 0.1 | 2.1 | 0.0 |
| 207.8 | A | 1.0 | 0.0 | 0.6 | 1.0 | 0.0 | 0.3 |
| 211.3 | A | 1.2 | 0.2 | 0.6 | 0.2 | 0.0 | 0.8 |
| 214.9 | A | 1.0 | 0.6 | 0.1 | 0.0 | 0.0 | 0.1 |
| 217.1 | A | 0.0 | 0.0 | 0.6 | 0.2 | 0.0 | 0.6 |
| 219.6 | A | 0.0 | 0.6 | 0.0 | 0.2 | 0.4 | 0.8 |
| 222.1 | A | 0.4 | 0.2 | 0.3 | 0.1 | 0.2 | 1.7 |
| 225.7 | A | 4.3 | 0.1 | 0.3 | 0.3 | 0.0 | 0.2 |
| 228.9 | A | 0.5 | 0.3 | 1.5 | 0.0 | 0.0 | 0.1 |
| 229.5 | A | 0.2 | 0.0 | 0.0 | 0.1 | 0.1 | 0.3 |
| 232.3 | A | 0.2 | 0.1 | 0.0 | 0.0 | 0.1 | 0.0 |
| 236.9 | A | 3.7 | 0.0 | 0.1 | 0.3 | 0.1 | 0.0 |
| 237.5 | A | 7.6 | 2.9 | 3.8 | 0.0 | 0.1 | 0.3 |
| 239.9 | A | 5.1 | 5.8 | 1.1 | 0.2 | 0.1 | 0.3 |
| 242.6 | A | 3.0 | 0.9 | 0.0 | 0.4 | 0.8 | 0.1 |
| 246.5 | A | 7.8 | 0.4 | 1.5 | 0.0 | 0.1 | 0.0 |
| 251.5 | A | 0.0 | 0.4 | 0.1 | 0.0 | 0.1 | 0.3 |
| 252.3 | A | 2.8 | 1.5 | 2.8 | 0.0 | 0.0 | 0.0 |
| 255.5 | A | 3.4 | 1.0 | 0.0 | 0.0 | 0.0 | 0.1 |
| 260.4 | A | 1.3 | 0.4 | 0.0 | 0.1 | 0.1 | 0.0 |
| 265.5 | A | 5.7 | 1.8 | 4.0 | 0.0 | 0.0 | 0.3 |
| 271.0 | A | 0.4 | 0.0 | 0.5 | 0.0 | 0.0 | 0.0 |
| 274.5 | A | 0.6 | 0.0 | 0.1 | 0.2 | 0.0 | 0.3 |
| 278.8 | A | 7.9 | 0.4 | 0.8 | 0.2 | 0.1 | 0.5 |
| 284.2 | A | 1.6 | 2.4 | 1.0 | 0.3 | 0.0 | 0.3 |
| 288.5 | A | 0.1 | 0.4 | 0.1 | 0.0 | 0.1 | 0.1 |
| 290.9 | A | 0.3 | 0.0 | 0.0 | 0.2 | 0.0 | 0.1 |
| 292.3 | A | 0.0 | 0.6 | 0.0 | 0.0 | 0.1 | 0.2 |
| 295.9 | A | 1.2 | 0.3 | 0.0 | 0.0 | 0.0 | 0.2 |
| 298.5 | A | 1.0 | 0.6 | 0.2 | 0.1 | 0.1 | 0.2 |
| 302.3 | A | 1.9 | 0.5 | 0.2 | 0.1 | 0.2 | 0.2 |
| 303.3 | A | 9.7 | 0.6 | 2.2 | 0.1 | 1.5 | 0.1 |
| 307.2 | A | 0.4 | 0.0 | 0.1 | 0.1 | 0.0 | 1.6 |
| 308.7 | A | 3.4 | 0.3 | 0.3 | 0.1 | 0.7 | 0.2 |
| 315.4 | A | 0.6 | 1.4 | 0.1 | 0.4 | 0.1 | 0.1 |
| 319.9 | A | 0.8 | 0.1 | 0.0 | 0.0 | 0.0 | 0.2 |
| 321.4 | A | 0.0 | 1.1 | 0.5 | 0.2 | 0.2 | 0.3 |
| 323.0 | A | 0.8 | 0.1 | 0.0 | 0.1 | 0.1 | 0.0 |
| 326.6 | A | 0.1 | 0.9 | 0.0 | 0.1 | 0.2 | 0.0 |
| 340.7 | A | 1.4 | 0.1 | 0.1 | 0.0 | 0.1 | 0.0 |
| 342.1 | A | 1.8 | 0.2 | 1.3 | 0.2 | 1.4 | 0.4 |
| 348.2 | A | 1.6 | 0.4 | 0.1 | 0.6 | 0.0 | 0.1 |
| 353.3 | A | 1.7 | 3.5 | 0.3 | 0.1 | 1.4 | 0.0 |
| 354.2 | A | 0.1 | 1.8 | 0.0 | 1.1 | 0.2 | 0.4 |
| 356.1 | A | 0.4 | 2.3 | 0.1 | 0.1 | 0.7 | 0.4 |
| 358.8 | A | 1.2 | 0.1 | 0.0 | 0.4 | 0.1 | 0.2 |
| 360.0 | A | 1.8 | 0.1 | 0.1 | 0.2 | 0.7 | 1.8 |
| 364.1 | A | 8.2 | 0.4 | 0.0 | 0.5 | 3.6 | 0.0 |
| 368.7 | A | 1.3 | 1.0 | 4.6 | 0.0 | 0.1 | 0.0 |
| 371.3 | A | 0.5 | 0.3 | 3.4 | 0.1 | 0.8 | 0.9 |
| 375.1 | A | 0.1 | 0.0 | 1.7 | 0.4 | 0.2 | 0.9 |
| 377.7 | A | 0.1 | 0.9 | 0.0 | 0.0 | 0.0 | 0.8 |
| 380.7 | A | 3.8 | 0.4 | 0.8 | 0.0 | 0.2 | 0.1 |
| 388.0 | A | 1.7 | 2.2 | 0.1 | 0.2 | 0.3 | 3.0 |
| 388.7 | A | 0.1 | 0.2 | 0.3 | 0.4 | 0.1 | 0.3 |
| 391.6 | A | 0.7 | 0.0 | 0.9 | 0.2 | 0.5 | 1.0 |
| 397.4 | A | 0.0 | 0.2 | 0.0 | 0.1 | 0.4 | 0.1 |
| 398.9 | A | 0.0 | 2.9 | 4.3 | 0.2 | 0.0 | 0.3 |
| 402.6 | A | 0.0 | 0.0 | 0.4 | 2.0 | 0.3 | 0.5 |
| 408.8 | A | 0.1 | 0.4 | 0.9 | 0.1 | 0.3 | 0.7 |
| 409.7 | A | 0.1 | 0.2 | 0.1 | 1.3 | 0.4 | 0.6 |
| 420.0 | A | 0.1 | 0.4 | 0.1 | 0.0 | 0.1 | 0.0 |
| 428.3 | A | 0.0 | 0.0 | 0.3 | 0.2 | 0.7 | 0.1 |
| 432.0 | A | 0.1 | 0.0 | 0.0 | 2.6 | 0.0 | 0.0 |
| 439.8 | A | 0.1 | 0.1 | 0.5 | 0.0 | 0.2 | 0.0 |
| 440.8 | A | 0.0 | 0.0 | 1.6 | 1.8 | 1.2 | 0.1 |
| 444.3 | A | 0.5 | 0.0 | 0.4 | 1.0 | 0.0 | 0.1 |
| 444.7 | A | 0.1 | 0.6 | 0.0 | 0.1 | 1.3 | 0.2 |
| 448.1 | A | 0.6 | 0.3 | 1.4 | 1.9 | 0.7 | 0.1 |
| 450.2 | A | 0.6 | 0.2 | 0.4 | 5.6 | 0.4 | 0.1 |
| 450.6 | A | 0.3 | 0.0 | 3.2 | 0.2 | 0.0 | 0.2 |
| 453.0 | A | 0.0 | 1.0 | 0.0 | 0.0 | 0.6 | 0.4 |
| 456.2 | A | 0.5 | 0.8 | 0.2 | 2.5 | 0.8 | 0.9 |
| 459.8 | A | 0.0 | 0.5 | 1.2 | 0.0 | 0.3 | 0.0 |
| 460.2 | A | 0.1 | 0.9 | 0.0 | 1.3 | 0.1 | 0.3 |
| 462.6 | A | 0.8 | 0.6 | 0.0 | 0.0 | 0.5 | 0.5 |
| 466.4 | A | 0.4 | 0.9 | 1.2 | 0.2 | 1.3 | 0.0 |
| 467.9 | A | 0.0 | 1.3 | 0.1 | 0.1 | 0.0 | 1.2 |
| 470.0 | A | 0.0 | 0.1 | 0.7 | 0.1 | 1.4 | 0.1 |
| 471.7 | A | 0.0 | 0.1 | 0.0 | 0.0 | 0.4 | 0.0 |
| 475.9 | A | 0.1 | 0.6 | 1.3 | 0.1 | 0.0 | 0.1 |
| 479.0 | A | 1.7 | 0.8 | 1.0 | 0.0 | 1.2 | 0.2 |
| 481.3 | A | 3.6 | 0.9 | 0.6 | 0.5 | 0.1 | 0.5 |
| 482.9 | A | 0.9 | 0.3 | 0.7 | 0.0 | 0.0 | 0.0 |
| 484.9 | A | 0.0 | 2.6 | 0.2 | 0.0 | 0.0 | 0.5 |
| 485.5 | A | 0.0 | 0.0 | 2.7 | 0.0 | 1.1 | 0.0 |
| 489.9 | A | 0.8 | 0.9 | 1.0 | 0.2 | 0.0 | 0.4 |
| 495.2 | A | 0.2 | 2.2 | 0.0 | 0.0 | 0.1 | 0.0 |
| 495.6 | A | 0.2 | 0.3 | 0.0 | 0.0 | 0.1 | 0.0 |
| 503.1 | A | 0.2 | 3.6 | 0.2 | 0.2 | 0.1 | 0.1 |
| 505.2 | A | 0.4 | 0.3 | 0.6 | 0.0 | 0.0 | 1.0 |
| 505.7 | A | 0.3 | 0.5 | 0.9 | 1.5 | 0.5 | 0.0 |
| 512.4 | A | 0.1 | 0.0 | 0.5 | 0.1 | 0.0 | 0.1 |
| 518.2 | A | 0.8 | 1.0 | 1.8 | 0.0 | 0.0 | 0.1 |
| 520.2 | A | 0.0 | 0.2 | 0.5 | 0.2 | 0.1 | 0.0 |
| 526.2 | A | 0.0 | 0.8 | 0.0 | 0.0 | 0.1 | 0.0 |
| 529.3 | A | 0.3 | 0.4 | 0.5 | 0.0 | 0.4 | 0.2 |
| 530.5 | A | 0.3 | 0.5 | 0.2 | 0.1 | 0.2 | 0.1 |
| 535.9 | A | 0.0 | 0.1 | 0.4 | 0.0 | 0.0 | 0.1 |
| 538.7 | A | 0.2 | 0.1 | 0.1 | 0.0 | 0.0 | 0.1 |
| 546.4 | A | 0.1 | 0.1 | 0.3 | 0.0 | 0.0 | 0.0 |
| 547.3 | A | 1.0 | 0.4 | 0.2 | 0.1 | 0.2 | 0.0 |
| 552.8 | A | 0.4 | 0.7 | 0.3 | 0.0 | 0.2 | 0.0 |
| 563.3 | A | 1.9 | 2.7 | 2.0 | 0.0 | 0.0 | 0.2 |
| 580.0 | A | 0.5 | 1.0 | 0.1 | 0.1 | 0.1 | 0.1 |
| 587.9 | A | 1.2 | 1.3 | 1.0 | 0.1 | 0.0 | 0.0 |
| 604.7 | A | 1.9 | 0.8 | 1.7 | 0.2 | 0.0 | 0.0 |
| 606.9 | A | 93.5 | 100.0 | 92.7 | 0.0 | 0.0 | 0.0 |
| 608.7 | A | 0.5 | 0.5 | 0.1 | 0.0 | 0.0 | 0.0 |
| 613.3 | A | 13.4 | 12.9 | 11.2 | 0.0 | 0.0 | 0.0 |
| 615.4 | A | 6.2 | 8.6 | 9.9 | 0.0 | 0.0 | 0.3 |
| 623.9 | A | 15.1 | 11.4 | 14.9 | 0.1 | 0.2 | 0.0 |
| 633.5 | A | 0.1 | 0.0 | 0.3 | 0.0 | 0.1 | 0.1 |
| 636.4 | A | 6.6 | 9.1 | 11.0 | 0.0 | 0.0 | 0.0 |
| 667.1 | A | 0.0 | 0.2 | 0.0 | 0.1 | 0.0 | 0.0 |
| 675.4 | A | 1.2 | 1.7 | 1.0 | 0.0 | 0.4 | 0.0 |
| 680.9 | A | 0.3 | 0.5 | 0.3 | 0.0 | 0.2 | 0.1 |
| 687.3 | A | 0.5 | 0.1 | 0.1 | 0.0 | 0.5 | 0.1 |
| 693.8 | A | 0.1 | 0.3 | 0.5 | 0.0 | 0.6 | 0.2 |
| 702.5 | A | 0.5 | 1.0 | 0.4 | 0.2 | 0.0 | 0.0 |
| 704.1 | A | 0.1 | 0.0 | 0.0 | 0.0 | 1.0 | 0.0 |
| 716.4 | A | 0.0 | 0.2 | 0.1 | 0.0 | 0.0 | 0.1 |
| 719.6 | A | 0.0 | 0.3 | 0.0 | 0.0 | 0.1 | 0.0 |
| 732.1 | A | 0.3 | 0.2 | 0.2 | 0.1 | 0.0 | 0.0 |
| 742.2 | A | 1.0 | 1.5 | 1.4 | 0.0 | 0.1 | 0.0 |
| 754.9 | A | 1.2 | 0.2 | 1.7 | 0.0 | 0.0 | 0.0 |
| 763.7 | A | 0.9 | 2.7 | 0.8 | 0.0 | 0.0 | 0.0 |
| 778.6 | A | 4.0 | 3.2 | 3.7 | 0.0 | 0.0 | 0.0 |
| 805.0 | A | 2.2 | 1.6 | 2.3 | 0.1 | 0.0 | 0.0 |
| 934.2 | A | 0.1 | 0.0 | 0.0 | 0.1 | 0.3 | 0.0 |
| 965.9 | A | 0.0 | 0.1 | 0.1 | 0.0 | 0.1 | 0.1 |
| 1057.1 | A | 0.0 | 0.0 | 0.1 | 0.0 | 0.1 | 0.1 |

The polar modes' values are for transverse waves, and a geometry that makes a longitudinal or an oblique wave would shift them.

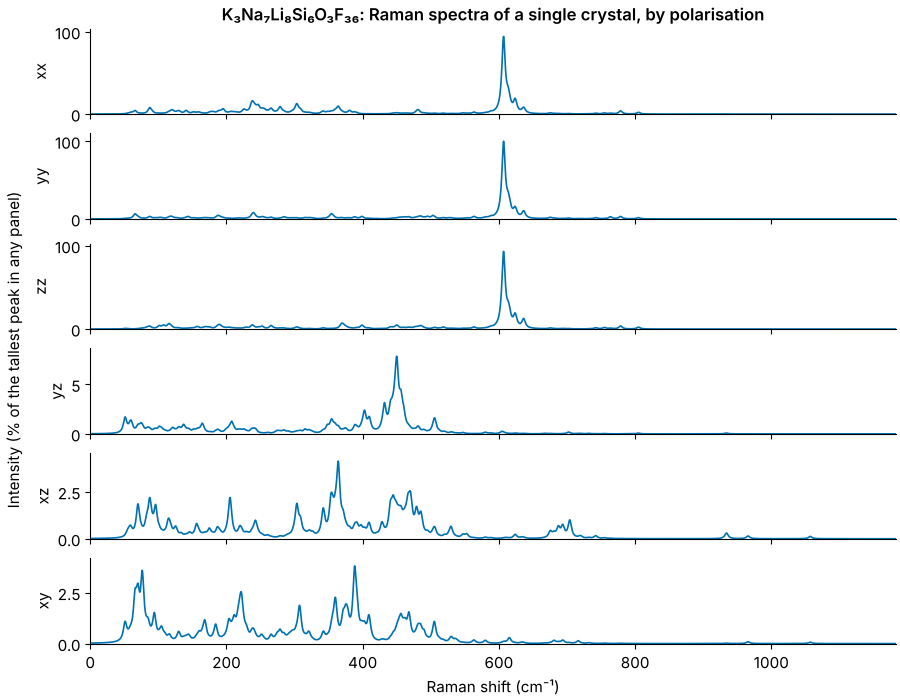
The Raman spectra of a single crystal of ordering F1-6 (P1) at 532 nm and 300 K, with resonance left out. Each panel's two letters are the Cartesian axes along which the incoming and the scattered light are polarised, and each has its own scale. Lines are drawn 6 cm⁻¹ wide.
